# The electronic structure of Zn5SbSe4SCl3, state by state (part 1 of 2)

The nominal charges in Zn5SbSe4SCl3 are Zn +2, Sb +3, Se -2, S -2 and Cl -1. A search with a learned interatomic potential found its low states, of which a few were chosen to stand for the rest. The states were relaxed in DFT (VASP 6.6.1, r²SCAN+rVV10, PAW, a cutoff of 600 eV, no spin-orbit coupling and no U), keeping their symmetry. They were picked by the potential's energies, as the lowest states of the close polymorphs and of some unlike ones, with samples of the orderings, so some low states are left out. The relaxations used a coarser k-mesh than the final energies and bands. A structure is given by its space group, its conventional cell in Å and degrees, and one atom of each site, with its Wyckoff position and fractional coordinates. Wave vectors and meshes refer to the primitive cell that was calculated, which isn't always the one printed. An atom's neighbours are those within 1.2 times the distance of its nearest, with each distance scaled by the two atoms' covalent radii, and any within the sum of those radii.

F1-1, one ordering of polymorph F1, has 14 atoms in the cell that was calculated.
Its relaxation, from the learned potential's structure, with the volume in Å³/atom, the pressure in GPa, the largest force in eV/Å and the energy in meV/atom above the last step's:
23.514 +0.08 0.174 +0.60
23.046 +0.77 0.177 +1.43
23.443 +0.08 0.019 0.00
Relaxed:
Pm; a 3.927, b 3.907, c 21.464, α 90.0, β 94.7, γ 90.0
Zn 1b 0.318 0.500 0.352
Zn 1b 0.420 0.500 0.622
Zn 1a 0.764 0.000 0.232
Zn 1b 0.165 0.500 0.014
Zn 1a 0.882 0.000 0.486
Sb 1a 0.246 0.000 0.789
Se 1b 0.633 0.500 0.839
Se 1a 0.565 0.000 0.686
Se 1a 0.350 0.000 0.419
Se 1b 0.898 0.500 0.554
S 1b 0.791 0.500 0.291
Cl 1a 0.238 0.000 0.174
Cl 1b 0.690 0.500 0.070
Cl 1a 0.138 0.000 0.957
Zn has 4 Se/S/Cl at 2.30–2.48 Å; Sb has 3 Se at 2.64 Å.
By those neighbours, the Zn polyhedra share corners with one another and form sheets; the Sb polyhedra share corners with one another and form chains. All the bonds between cations and anions together form sheets.

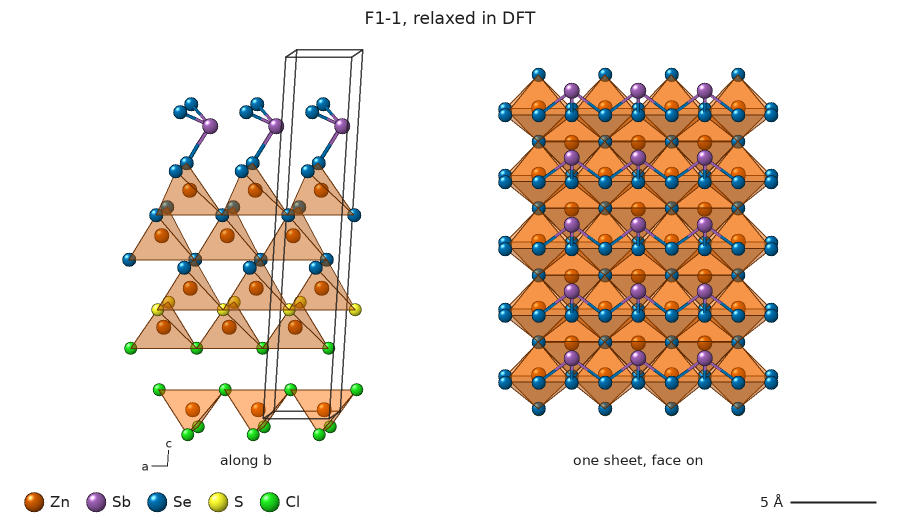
F1-1, relaxed in DFT, seen along b (left) and as one sheet, face on (right), with its conventional cell outlined. Polyhedra are drawn round Zn.

Volume 23.44 Å³/atom. Energy +1.4 meV/atom above DFT's lowest, where the learned potential had 0.0 above its own lowest of these.
On the final k-mesh, 6×6×1, the largest force is 0.035 eV/Å.
The gap is 1.53 eV, and direct.
The valence top lies at k = (0.000, 0.333, 0.000) in the calculated cell's axes, and is 70% Se p, 17% Sb s and 6% Sb p. Its inverse masses along x, y and z are 1.32, -0.38 and 0.03 per electron mass.
The conduction bottom lies at k = (0.000, 0.333, 0.000) in the calculated cell's axes, and is 47% Sb p, 21% Se p, 11% Se s, 5% Sb s and 5% Se d. Its inverse masses along x, y and z are 1.38, 5.66 and 0.01 per electron mass.
The relaxation and the bands in r²SCAN+rVV10 took 941 s on 16 CPU cores (AMD EPYC).
In our DFT code, on that code's own k-mesh, r²SCAN without rVV10 gives a gap of 1.65 eV and the hybrid with 18.9% exact exchange 2.47 eV. That share is 1/ε∞, with ε∞ = 5.29 from r²SCAN's linear response for F3-1, since this one's own ε∞ wasn't calculated. Adding the shift gives 2.35 eV.
The bands nearest the valence top, in eV from it:
Γ: -1.76 -1.70 -1.36 -1.15 -1.11 -0.70 -0.47 -0.42 1.60 2.10 2.67 3.11 3.19 3.59 3.76 4.09
Z: -1.89 -1.85 -1.58 -1.09 -0.97 -0.88 -0.83 -0.77 2.19 2.65 3.18 3.25 3.34 3.69 4.14 4.24
D: -1.89 -1.89 -1.59 -1.09 -0.97 -0.88 -0.83 -0.77 2.19 2.66 3.15 3.17 3.42 3.69 4.13 4.26
B: -1.77 -1.74 -1.25 -1.16 -1.11 -0.74 -0.48 -0.42 1.58 2.20 2.55 3.12 3.24 3.59 3.77 4.03
A: -2.03 -1.93 -1.83 -1.09 -1.01 -0.94 -0.91 -0.08 1.69 2.41 3.15 3.27 3.41 3.68 4.26 4.44
E: -3.09 -3.04 -2.87 -2.85 -2.79 -2.61 -1.96 -1.33 2.26 2.37 3.15 3.58 3.81 3.93 4.22 4.74
C_2: -3.11 -2.94 -2.88 -2.85 -2.82 -2.61 -1.96 -1.33 2.26 2.38 3.11 3.56 3.85 3.96 4.22 4.84
Y_2: -2.02 -1.93 -1.83 -1.09 -1.01 -0.94 -0.91 -0.09 1.69 2.41 3.15 3.24 3.44 3.68 4.25 4.44
0.25 of the way from Γ to Z: -1.86 -1.70 -1.54 -1.19 -1.01 -0.87 -0.69 -0.46 2.04 2.51 2.77 3.23 3.42 3.78 3.86 4.12
0.5 of the way from Γ to Z: -2.01 -1.68 -1.56 -1.32 -1.16 -0.86 -0.76 -0.51 2.24 3.00 3.12 3.32 3.48 3.72 3.79 4.12
0.75 of the way from Γ to Z: -1.97 -1.69 -1.54 -1.28 -1.13 -0.87 -0.80 -0.61 2.11 2.98 3.09 3.26 3.54 3.69 3.93 4.21
0.25 of the way from Z to D: -1.89 -1.86 -1.58 -1.09 -0.97 -0.88 -0.83 -0.77 2.19 2.65 3.17 3.23 3.36 3.69 4.14 4.24
0.5 of the way from Z to D: -1.89 -1.87 -1.58 -1.09 -0.97 -0.88 -0.83 -0.77 2.19 2.65 3.16 3.20 3.39 3.69 4.14 4.25
0.75 of the way from Z to D: -1.89 -1.88 -1.59 -1.09 -0.97 -0.88 -0.83 -0.77 2.19 2.66 3.15 3.18 3.41 3.69 4.14 4.25
0.25 of the way from D to B: -1.97 -1.66 -1.54 -1.28 -1.12 -0.87 -0.80 -0.61 2.11 2.90 3.20 3.31 3.44 3.68 3.94 4.21
0.5 of the way from D to B: -1.98 -1.69 -1.57 -1.32 -1.16 -0.86 -0.76 -0.51 2.25 2.95 3.15 3.28 3.53 3.71 3.80 4.11
0.75 of the way from D to B: -1.88 -1.70 -1.53 -1.20 -1.04 -0.85 -0.68 -0.46 2.02 2.52 2.85 3.14 3.43 3.81 3.89 4.08
0.25 of the way from B to Γ: -1.77 -1.73 -1.27 -1.15 -1.11 -0.73 -0.48 -0.42 1.58 2.18 2.57 3.12 3.23 3.59 3.77 4.04
0.5 of the way from B to Γ: -1.77 -1.72 -1.30 -1.15 -1.11 -0.72 -0.48 -0.42 1.59 2.15 2.61 3.12 3.21 3.59 3.77 4.07
0.75 of the way from B to Γ: -1.76 -1.71 -1.34 -1.15 -1.11 -0.70 -0.47 -0.42 1.60 2.12 2.65 3.11 3.20 3.59 3.76 4.09
0.25 of the way from Γ to A: -1.81 -1.72 -1.57 -1.09 -0.99 -0.72 -0.59 -0.44 1.79 2.46 2.91 3.19 3.51 3.90 3.92 3.95
0.5 of the way from Γ to A: -1.97 -1.80 -1.60 -1.24 -1.06 -0.85 -0.53 -0.12 1.60 2.99 3.28 3.35 3.36 3.76 4.03 4.29
0.75 of the way from Γ to A: -1.91 -1.89 -1.66 -1.35 -1.02 -0.93 -0.71 -0.01 1.56 2.70 3.14 3.31 3.45 3.82 4.08 4.45
0.25 of the way from A to E: -2.33 -2.16 -1.93 -1.64 -1.54 -1.41 -0.91 -0.35 1.89 2.56 3.59 3.78 3.84 4.12 4.62 4.85
0.5 of the way from A to E: -2.72 -2.71 -2.47 -2.35 -2.18 -1.89 -1.27 -0.96 1.75 3.48 3.60 3.94 4.25 4.54 4.60 4.66
0.75 of the way from A to E: -3.05 -2.87 -2.84 -2.67 -2.56 -2.31 -1.78 -1.24 1.96 2.83 3.39 3.55 4.04 4.17 4.45 4.61
0.25 of the way from E to Z: -2.92 -2.85 -2.78 -2.75 -2.58 -2.41 -1.72 -1.35 2.41 2.45 3.45 3.71 3.77 4.15 4.45 4.82
0.5 of the way from E to Z: -2.73 -2.50 -2.36 -2.34 -2.14 -1.99 -1.32 -1.10 2.42 2.79 3.96 4.01 4.20 4.42 4.51 4.62
0.75 of the way from E to Z: -2.20 -2.14 -1.78 -1.72 -1.58 -1.43 -1.07 -0.51 2.40 2.59 3.61 3.70 3.75 4.20 4.50 4.57
0.25 of the way from Z to C_2: -2.20 -2.13 -1.78 -1.72 -1.58 -1.43 -1.07 -0.51 2.40 2.59 3.61 3.69 3.76 4.20 4.50 4.57
0.5 of the way from Z to C_2: -2.73 -2.51 -2.36 -2.34 -2.15 -1.99 -1.32 -1.10 2.42 2.79 3.96 4.01 4.20 4.42 4.51 4.63
0.75 of the way from Z to C_2: -2.97 -2.83 -2.76 -2.74 -2.58 -2.41 -1.72 -1.35 2.41 2.45 3.44 3.71 3.79 4.14 4.43 4.77
0.25 of the way from C_2 to Y_2: -3.07 -2.95 -2.81 -2.65 -2.57 -2.31 -1.78 -1.24 1.96 2.83 3.39 3.56 4.03 4.17 4.46 4.59
0.5 of the way from C_2 to Y_2: -2.74 -2.70 -2.47 -2.35 -2.18 -1.90 -1.27 -0.96 1.75 3.48 3.60 3.95 4.25 4.54 4.59 4.67
0.75 of the way from C_2 to Y_2: -2.33 -2.16 -1.93 -1.64 -1.55 -1.41 -0.91 -0.35 1.89 2.56 3.59 3.76 3.85 4.13 4.60 4.85
0.25 of the way from Y_2 to Γ: -1.91 -1.89 -1.65 -1.35 -1.02 -0.93 -0.71 -0.01 1.56 2.70 3.12 3.33 3.45 3.81 4.08 4.45
0.5 of the way from Y_2 to Γ: -1.97 -1.80 -1.60 -1.24 -1.06 -0.85 -0.53 -0.12 1.60 2.99 3.27 3.35 3.36 3.77 4.03 4.30
0.75 of the way from Y_2 to Γ: -1.83 -1.72 -1.55 -1.09 -0.99 -0.72 -0.59 -0.44 1.79 2.46 2.89 3.21 3.51 3.90 3.92 3.95
The density of states per eV and atom, smeared by 0.1 eV, against the energy in eV from the valence top. An orbital's share counts only what lies in the atoms' spheres. Energies with no states are left out. Columns: total, Cl p, Zn s, Zn p, Zn d, Se p, Sb p.
-8.0: 0.04 0.00 0.00 0.00 0.00 0.00 0.00
-7.8: 0.09 0.00 0.00 0.00 0.07 0.00 0.00
-7.6: 0.87 0.05 0.01 0.00 0.71 0.00 0.00
-7.4: 0.93 0.04 0.01 0.00 0.75 0.00 0.00
-7.2: 2.76 0.05 0.02 0.01 2.39 0.01 0.00
-7.0: 3.75 0.02 0.02 0.01 3.35 0.07 0.00
-6.8: 4.16 0.01 0.02 0.01 3.81 0.08 0.00
-6.6: 3.84 0.01 0.02 0.00 3.61 0.03 0.00
-6.4: 1.48 0.02 0.02 0.00 1.31 0.01 0.00
-6.2: 0.23 0.03 0.02 0.00 0.12 0.00 0.00
-6.0: 0.17 0.03 0.02 0.00 0.04 0.00 0.00
-5.8: 0.34 0.05 0.05 0.01 0.06 0.01 0.00
-5.6: 0.27 0.02 0.04 0.01 0.04 0.02 0.00
-5.4: 0.27 0.01 0.05 0.01 0.03 0.03 0.00
-5.2: 0.59 0.03 0.10 0.01 0.06 0.09 0.01
-5.0: 0.59 0.03 0.10 0.01 0.07 0.10 0.01
-4.8: 0.41 0.04 0.04 0.01 0.04 0.05 0.01
-4.6: 0.51 0.09 0.03 0.02 0.04 0.04 0.01
-4.4: 0.47 0.09 0.02 0.02 0.04 0.04 0.01
-4.2: 0.64 0.11 0.02 0.02 0.06 0.07 0.02
-4.0: 0.72 0.13 0.02 0.03 0.06 0.07 0.02
-3.8: 0.77 0.13 0.02 0.03 0.07 0.08 0.03
-3.6: 0.71 0.14 0.01 0.03 0.06 0.07 0.02
-3.4: 0.74 0.13 0.01 0.03 0.05 0.09 0.02
-3.2: 0.74 0.13 0.01 0.03 0.05 0.10 0.02
-3.0: 0.98 0.21 0.01 0.04 0.06 0.11 0.02
-2.8: 1.11 0.23 0.01 0.04 0.07 0.15 0.02
-2.6: 1.14 0.24 0.01 0.04 0.07 0.14 0.02
-2.4: 0.84 0.13 0.01 0.04 0.05 0.15 0.02
-2.2: 0.62 0.06 0.01 0.03 0.04 0.14 0.01
-2.0: 0.69 0.04 0.01 0.04 0.05 0.18 0.01
-1.8: 0.58 0.02 0.01 0.04 0.04 0.17 0.01
-1.6: 0.55 0.01 0.00 0.03 0.04 0.19 0.01
-1.4: 0.48 0.01 0.00 0.03 0.03 0.19 0.01
-1.2: 0.42 0.01 0.00 0.02 0.02 0.18 0.01
-1.0: 0.51 0.01 0.00 0.02 0.03 0.23 0.01
-0.8: 0.36 0.00 0.00 0.01 0.02 0.17 0.01
-0.6: 0.24 0.00 0.00 0.01 0.01 0.11 0.01
-0.4: 0.22 0.00 0.00 0.00 0.01 0.10 0.01
-0.2: 0.13 0.00 0.00 0.00 0.00 0.06 0.01
0.0: 0.07 0.00 0.00 0.00 0.00 0.03 0.00
1.4: 0.02 0.00 0.00 0.00 0.00 0.00 0.00
1.6: 0.07 0.00 0.00 0.00 0.00 0.01 0.02
1.8: 0.10 0.00 0.00 0.00 0.00 0.02 0.02
2.0: 0.06 0.00 0.00 0.00 0.00 0.01 0.01
2.2: 0.23 0.00 0.01 0.00 0.00 0.04 0.05
2.4: 0.25 0.00 0.00 0.00 0.00 0.04 0.07
2.6: 0.19 0.00 0.02 0.00 0.00 0.03 0.03
2.8: 0.23 0.00 0.02 0.00 0.00 0.04 0.05
3.0: 0.38 0.01 0.04 0.01 0.00 0.05 0.06
3.2: 0.34 0.01 0.06 0.01 0.00 0.03 0.03
3.4: 0.26 0.01 0.05 0.01 0.00 0.02 0.02
3.6: 0.52 0.01 0.06 0.02 0.01 0.05 0.06
3.8: 0.61 0.02 0.10 0.03 0.01 0.05 0.06
4.0: 0.62 0.03 0.13 0.03 0.01 0.05 0.03
4.2: 0.65 0.01 0.12 0.03 0.01 0.07 0.03
4.4: 0.37 0.01 0.07 0.02 0.01 0.04 0.02
4.6: 0.48 0.01 0.08 0.03 0.01 0.05 0.02
4.8: 0.38 0.02 0.08 0.02 0.01 0.03 0.01
5.0: 0.43 0.02 0.07 0.03 0.01 0.04 0.01
5.2: 0.42 0.01 0.05 0.04 0.01 0.04 0.01
5.4: 0.45 0.01 0.04 0.05 0.01 0.04 0.01
5.6: 0.30 0.01 0.01 0.03 0.01 0.02 0.00
5.8: 0.43 0.01 0.02 0.04 0.01 0.04 0.01
6.0: 0.55 0.01 0.02 0.07 0.01 0.04 0.01
6.2: 0.62 0.01 0.02 0.08 0.02 0.04 0.01
6.4: 0.55 0.02 0.01 0.07 0.01 0.03 0.01
6.6: 0.58 0.01 0.01 0.08 0.01 0.03 0.01
6.8: 0.72 0.01 0.01 0.11 0.02 0.03 0.00
7.0: 0.68 0.02 0.02 0.10 0.01 0.02 0.00
7.2: 0.58 0.02 0.01 0.09 0.01 0.03 0.00

F1-160, an ordering of polymorph F1, has 56 atoms in the cell that was calculated.
Relaxed:
P1; a 7.871, b 8.723, c 21.453, α 87.8, β 85.1, γ 63.2
Zn 0.333 0.011 0.362
Zn 0.288 0.999 0.621
Zn 0.995 0.249 0.228
Zn 0.419 0.002 0.012
Zn 0.936 0.259 0.491
Zn 0.089 0.500 0.363
Zn 0.024 0.509 0.622
Zn 0.744 0.751 0.228
Zn 0.169 0.502 0.012
Zn 0.695 0.741 0.490
Zn 0.843 0.991 0.362
Zn 0.789 0.993 0.624
Zn 0.495 0.249 0.227
Zn 0.919 0.001 0.011
Zn 0.425 0.250 0.488
Zn 0.590 0.500 0.358
Zn 0.549 0.498 0.618
Zn 0.244 0.751 0.228
Zn 0.669 0.502 0.012
Zn 0.175 0.750 0.488
Sb 0.252 0.250 0.787
Sb 0.000 0.750 0.782
Sb 0.751 0.252 0.787
Sb 0.502 0.750 0.787
Se 0.186 0.999 0.838
Se 0.088 0.252 0.684
Se 0.104 0.000 0.295
Se 0.046 0.001 0.555
Se 0.935 0.503 0.837
Se 0.858 0.500 0.294
Se 0.687 0.998 0.836
Se 0.592 0.251 0.684
Se 0.604 0.001 0.295
Se 0.700 0.250 0.426
Se 0.552 0.997 0.555
Se 0.434 0.502 0.839
Se 0.347 0.745 0.683
Se 0.351 0.500 0.293
Se 0.449 0.751 0.425
Se 0.294 0.501 0.555
S 0.195 0.254 0.426
S 0.846 0.751 0.684
S 0.949 0.746 0.425
S 0.802 0.501 0.555
Cl 0.260 0.247 0.169
Cl 0.156 0.001 0.067
Cl 0.307 0.252 0.954
Cl 0.006 0.754 0.170
Cl 0.907 0.501 0.067
Cl 0.057 0.751 0.954
Cl 0.758 0.251 0.169
Cl 0.656 0.002 0.067
Cl 0.808 0.252 0.954
Cl 0.509 0.750 0.170
Cl 0.406 0.501 0.067
Cl 0.558 0.751 0.954
Zn has 4 Se/S/Cl at 2.30–2.49 Å; Sb has 3 Se/S at 2.52–2.65 Å.
By those neighbours, the Zn polyhedra share corners with one another and form sheets; the Sb polyhedra share corners with one another and form chains. All the bonds between cations and anions together form sheets.
Volume 23.39 Å³/atom. Energy +3.8 meV/atom above DFT's lowest, where the learned potential had +2.4 above its own lowest of these.
On the final k-mesh, 4×3×1, the largest force is 0.046 eV/Å.
The gap is 1.56 eV, and the smallest direct one 1.70 eV.
The valence top lies at k = (0.500, 0.000, 0.000) in the calculated cell's axes, and is 71% Se p, 13% Sb s and 10% Sb p. Its inverse masses along x, y and z are 2.00, 1.09 and 0.00 per electron mass.
The conduction bottom lies at k = (0.000, 0.000, 0.000) in the calculated cell's axes, and is 44% Sb p, 19% Se p, 14% Se s, 8% Zn s and 5% Sb d. Its inverse masses along x, y and z are 2.42, 3.79 and -0.69 per electron mass.
The relaxation and the bands in r²SCAN+rVV10 took 21116 s on 16 CPU cores (Intel(R) Xeon(R) Processor).
In our DFT code, on that code's own k-mesh, r²SCAN without rVV10 gives a gap of 1.63 eV and the hybrid with 18.9% exact exchange 2.49 eV. That share is 1/ε∞, with ε∞ = 5.29 from r²SCAN's linear response for F3-1, since this one's own ε∞ wasn't calculated. Adding the shift gives 2.43 eV.

F1-215, an ordering of polymorph F1, has 56 atoms in the cell that was calculated.
Relaxed:
P1; a 7.893, b 8.737, c 21.551, α 87.8, β 85.1, γ 63.2
Zn 0.351 0.991 0.359
Zn 0.283 0.001 0.627
Zn 0.994 0.250 0.228
Zn 0.419 0.002 0.011
Zn 0.933 0.248 0.490
Zn 0.090 0.500 0.358
Zn 0.040 0.490 0.623
Zn 0.739 0.760 0.229
Zn 0.169 0.501 0.013
Zn 0.675 0.750 0.488
Zn 0.832 0.000 0.355
Zn 0.788 0.998 0.621
Zn 0.498 0.240 0.231
Zn 0.919 0.002 0.012
Zn 0.433 0.250 0.491
Zn 0.584 0.509 0.361
Zn 0.529 0.512 0.624
Zn 0.245 0.749 0.226
Zn 0.669 0.502 0.013
Zn 0.190 0.752 0.487
Sb 0.250 0.252 0.783
Sb 0.001 0.751 0.787
Sb 0.752 0.249 0.787
Sb 0.501 0.750 0.783
Se 0.187 0.001 0.835
Se 0.107 0.998 0.293
Se 0.201 0.246 0.424
Se 0.053 0.998 0.556
Se 0.937 0.500 0.837
Se 0.845 0.747 0.685
Se 0.851 0.504 0.293
Se 0.946 0.752 0.424
Se 0.795 0.501 0.556
Se 0.685 0.001 0.838
Se 0.593 0.252 0.684
Se 0.697 0.250 0.423
Se 0.544 0.998 0.557
Se 0.436 0.501 0.836
Se 0.357 0.499 0.293
Se 0.297 0.503 0.556
S 0.100 0.249 0.684
S 0.603 0.998 0.294
S 0.348 0.753 0.685
S 0.449 0.751 0.424
Cl 0.261 0.248 0.172
Cl 0.156 0.002 0.067
Cl 0.307 0.252 0.954
Cl 0.003 0.755 0.170
Cl 0.907 0.500 0.068
Cl 0.059 0.751 0.955
Cl 0.758 0.243 0.172
Cl 0.656 0.002 0.066
Cl 0.808 0.252 0.955
Cl 0.508 0.755 0.170
Cl 0.407 0.501 0.068
Cl 0.558 0.751 0.954
Zn has 4 Se/S/Cl at 2.30–2.48 Å; Sb has 3 Se/S at 2.51–2.65 Å.
By those neighbours, the Zn polyhedra share corners with one another and form sheets; the Sb polyhedra share corners with one another and form chains. All the bonds between cations and anions together form sheets.
Volume 23.59 Å³/atom. Energy +4.8 meV/atom above DFT's lowest, where the learned potential had +3.1 above its own lowest of these.
On the final k-mesh, 4×3×1, the largest force is 0.048 eV/Å.
The gap is 1.57 eV, and the smallest direct one 1.70 eV.
The valence top lies at k = (0.500, 0.000, 0.000) in the calculated cell's axes, and is 70% Se p, 13% Sb s and 10% Sb p. Its inverse masses along x, y and z are 1.61, 1.00 and 0.00 per electron mass.
The conduction bottom lies at k = (0.000, 0.000, 0.000) in the calculated cell's axes, and is 45% Sb p, 19% Se p, 12% Se s, 8% Zn s and 5% Sb d. Its inverse masses along x, y and z are 2.13, 3.81 and -0.62 per electron mass.
The relaxation and the bands in r²SCAN+rVV10 took 24389 s on 16 CPU cores (Intel(R) Xeon(R) Processor).
In our DFT code, on that code's own k-mesh, r²SCAN without rVV10 gives a gap of 1.62 eV and the hybrid with 18.9% exact exchange 2.48 eV. That share is 1/ε∞, with ε∞ = 5.29 from r²SCAN's linear response for F3-1, since this one's own ε∞ wasn't calculated. Adding the shift gives 2.44 eV.

F1-54, an ordering of polymorph F1, has 56 atoms in the cell that was calculated.
Its relaxation, from the learned potential's structure, with the volume in Å³/atom, the pressure in GPa, the largest force in eV/Å and the energy in meV/atom above the last step's:
23.536 +0.19 0.745 +9.06
23.170 +0.73 0.746 +9.37
23.480 +0.14 0.203 +0.37
23.476 +0.08 0.049 +0.04
23.469 +0.23 0.017 -0.03
23.573 -0.10 0.046 +0.09
23.533 -0.03 0.008 0.00
Relaxed:
P1; a 7.870, b 8.729, c 21.568, α 87.8, β 85.2, γ 63.2
Zn 0.335 0.009 0.360
Zn 0.298 0.002 0.617
Zn 0.996 0.249 0.227
Zn 0.418 0.002 0.013
Zn 0.933 0.252 0.483
Zn 0.101 0.491 0.360
Zn 0.040 0.498 0.621
Zn 0.744 0.749 0.231
Zn 0.168 0.502 0.013
Zn 0.680 0.757 0.491
Zn 0.835 0.009 0.360
Zn 0.780 0.002 0.617
Zn 0.490 0.260 0.230
Zn 0.919 0.002 0.013
Zn 0.438 0.242 0.486
Zn 0.587 0.491 0.360
Zn 0.539 0.499 0.621
Zn 0.249 0.738 0.234
Zn 0.668 0.502 0.013
Zn 0.184 0.750 0.489
Sb 0.251 0.250 0.787
Sb 0.000 0.752 0.785
Sb 0.752 0.250 0.786
Sb 0.501 0.751 0.785
Se 0.185 0.000 0.838
Se 0.094 0.247 0.684
Se 0.104 0.001 0.294
Se 0.047 0.005 0.553
Se 0.934 0.502 0.837
Se 0.838 0.752 0.682
Se 0.857 0.495 0.295
Se 0.949 0.750 0.423
Se 0.800 0.499 0.553
Se 0.687 0.000 0.838
Se 0.588 0.249 0.684
Se 0.602 0.006 0.294
Se 0.435 0.501 0.837
Se 0.341 0.754 0.682
Se 0.450 0.750 0.423
Se 0.303 0.494 0.553
S 0.201 0.250 0.424
S 0.696 0.250 0.424
S 0.548 0.003 0.552
S 0.356 0.496 0.296
Cl 0.258 0.256 0.171
Cl 0.156 0.001 0.069
Cl 0.307 0.251 0.956
Cl 0.012 0.744 0.174
Cl 0.905 0.503 0.068
Cl 0.057 0.752 0.955
Cl 0.753 0.256 0.171
Cl 0.657 0.998 0.069
Cl 0.807 0.251 0.956
Cl 0.508 0.744 0.174
Cl 0.405 0.503 0.068
Cl 0.556 0.752 0.955
Zn has 4 Se/S/Cl at 2.30–2.50 Å; Sb has 3 Se at 2.64–2.65 Å.
By those neighbours, the Zn polyhedra share corners with one another and form sheets; the Sb polyhedra share corners with one another and form chains. All the bonds between cations and anions together form sheets.

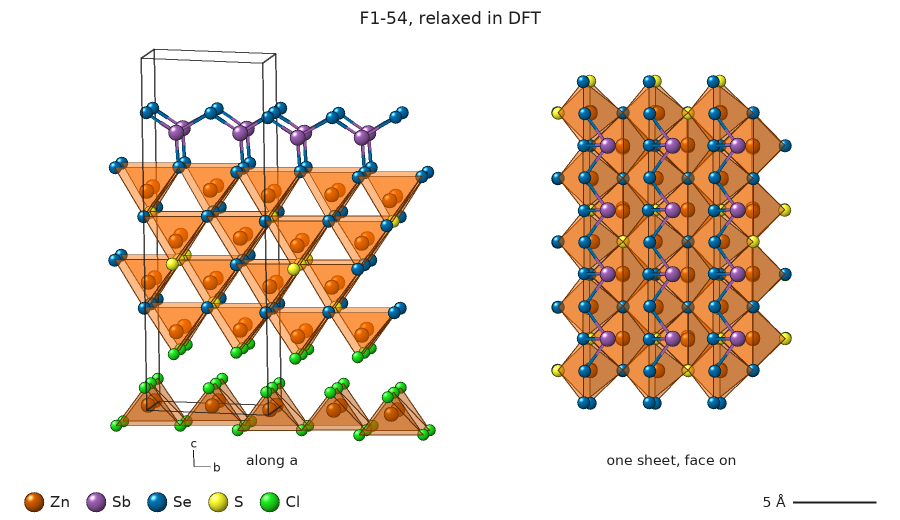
F1-54, relaxed in DFT, seen along a (left) and as one sheet, face on (right), with its conventional cell outlined. Polyhedra are drawn round Zn.

Volume 23.53 Å³/atom. Energy +2.2 meV/atom above DFT's lowest, where the learned potential had +1.1 above its own lowest of these.
On the final k-mesh, 4×3×1, the largest force is 0.047 eV/Å.
The gap is 1.57 eV, and the smallest direct one 1.70 eV.
The valence top lies at k = (0.500, 0.000, 0.000) in the calculated cell's axes, and is 72% Se p, 13% Sb s and 9% Sb p. Its inverse masses along x, y and z are 2.09, 0.47 and 0.00 per electron mass.
The conduction bottom lies at k = (0.000, 0.000, 0.000) in the calculated cell's axes, and is 43% Sb p, 20% Se p, 15% Se s, 9% Zn s and 5% Sb d. Its inverse masses along x, y and z are 2.73, 3.76 and -0.64 per electron mass.
The relaxation and the bands in r²SCAN+rVV10 took 28624 s on 16 CPU cores (Intel(R) Xeon(R) Processor).
In our DFT code, on that code's own k-mesh, r²SCAN without rVV10 gives a gap of 1.64 eV and the hybrid with 18.9% exact exchange 2.50 eV. That share is 1/ε∞, with ε∞ = 5.29 from r²SCAN's linear response for F3-1, since this one's own ε∞ wasn't calculated. Adding the shift gives 2.43 eV.
The density of states per eV and atom, smeared by 0.1 eV, against the energy in eV from the valence top. An orbital's share counts only what lies in the atoms' spheres. Energies with no states are left out. Columns: total, Zn s, Zn p, Zn d, Sb p, Se p, Cl p.
-8.0: 0.04 0.00 0.00 0.00 0.00 0.00 0.00
-7.8: 0.05 0.00 0.00 0.04 0.00 0.00 0.00
-7.6: 0.77 0.00 0.00 0.63 0.00 0.00 0.04
-7.4: 0.82 0.01 0.00 0.66 0.00 0.00 0.04
-7.2: 2.65 0.02 0.00 2.29 0.00 0.02 0.05
-7.0: 4.29 0.02 0.01 3.82 0.00 0.07 0.02
-6.8: 4.11 0.02 0.00 3.78 0.00 0.06 0.01
-6.6: 3.83 0.02 0.00 3.59 0.00 0.02 0.01
-6.4: 1.33 0.02 0.00 1.20 0.00 0.01 0.01
-6.2: 0.25 0.02 0.00 0.11 0.00 0.00 0.03
-6.0: 0.19 0.03 0.00 0.04 0.00 0.00 0.04
-5.8: 0.20 0.03 0.00 0.03 0.00 0.01 0.03
-5.6: 0.32 0.05 0.01 0.04 0.00 0.03 0.03
-5.4: 0.39 0.07 0.01 0.04 0.00 0.04 0.03
-5.2: 0.58 0.10 0.01 0.07 0.01 0.08 0.02
-5.0: 0.52 0.09 0.01 0.06 0.01 0.08 0.03
-4.8: 0.34 0.04 0.01 0.04 0.01 0.04 0.04
-4.6: 0.54 0.03 0.02 0.05 0.01 0.04 0.10
-4.4: 0.59 0.04 0.02 0.06 0.02 0.06 0.09
-4.2: 0.52 0.02 0.02 0.04 0.02 0.05 0.09
-4.0: 0.74 0.01 0.03 0.06 0.03 0.07 0.15
-3.8: 0.67 0.01 0.03 0.06 0.02 0.07 0.13
-3.6: 0.78 0.02 0.03 0.07 0.02 0.08 0.14
-3.4: 0.76 0.01 0.03 0.06 0.02 0.10 0.13
-3.2: 0.82 0.01 0.03 0.06 0.02 0.11 0.15
-3.0: 0.97 0.01 0.04 0.06 0.02 0.12 0.19
-2.8: 1.14 0.01 0.04 0.07 0.02 0.14 0.24
-2.6: 1.08 0.01 0.04 0.06 0.02 0.14 0.23
-2.4: 0.87 0.01 0.04 0.05 0.02 0.15 0.14
-2.2: 0.61 0.01 0.03 0.04 0.02 0.15 0.06
-2.0: 0.58 0.01 0.04 0.04 0.01 0.17 0.03
-1.8: 0.61 0.01 0.04 0.04 0.01 0.19 0.03
-1.6: 0.59 0.00 0.04 0.04 0.01 0.20 0.02
-1.4: 0.52 0.00 0.03 0.03 0.01 0.20 0.01
-1.2: 0.47 0.00 0.02 0.03 0.01 0.19 0.01
-1.0: 0.51 0.00 0.02 0.03 0.01 0.22 0.01
-0.8: 0.36 0.00 0.01 0.02 0.01 0.16 0.00
-0.6: 0.24 0.00 0.01 0.01 0.01 0.11 0.00
-0.4: 0.17 0.00 0.00 0.00 0.01 0.07 0.00
-0.2: 0.13 0.00 0.00 0.00 0.01 0.06 0.00
0.0: 0.07 0.00 0.00 0.00 0.00 0.03 0.00
1.6: 0.06 0.00 0.00 0.00 0.01 0.01 0.00
1.8: 0.06 0.00 0.00 0.00 0.02 0.01 0.00
2.0: 0.17 0.00 0.00 0.00 0.04 0.03 0.00
2.2: 0.21 0.01 0.00 0.00 0.05 0.03 0.00
2.4: 0.24 0.01 0.00 0.00 0.05 0.04 0.00
2.6: 0.22 0.02 0.00 0.00 0.04 0.03 0.00
2.8: 0.22 0.02 0.00 0.00 0.04 0.03 0.00
3.0: 0.27 0.03 0.01 0.00 0.04 0.03 0.01
3.2: 0.31 0.04 0.01 0.00 0.04 0.03 0.01
3.4: 0.43 0.08 0.02 0.01 0.04 0.03 0.02
3.6: 0.56 0.08 0.02 0.01 0.06 0.06 0.02
3.8: 0.49 0.07 0.02 0.01 0.05 0.05 0.01
4.0: 0.58 0.10 0.03 0.01 0.04 0.05 0.01
4.2: 0.63 0.12 0.03 0.01 0.03 0.06 0.02
4.4: 0.52 0.10 0.02 0.01 0.02 0.05 0.01
4.6: 0.56 0.10 0.03 0.01 0.01 0.05 0.02
4.8: 0.40 0.07 0.03 0.01 0.01 0.04 0.01
5.0: 0.29 0.05 0.02 0.01 0.01 0.02 0.01
5.2: 0.31 0.04 0.02 0.01 0.01 0.03 0.01
5.4: 0.39 0.04 0.04 0.01 0.01 0.03 0.01
5.6: 0.39 0.03 0.04 0.01 0.01 0.03 0.01
5.8: 0.47 0.02 0.05 0.01 0.01 0.04 0.01
6.0: 0.58 0.02 0.07 0.02 0.01 0.04 0.01
6.2: 0.55 0.02 0.07 0.01 0.01 0.03 0.01
6.4: 0.52 0.01 0.07 0.01 0.00 0.03 0.01
6.6: 0.56 0.01 0.07 0.01 0.01 0.03 0.01

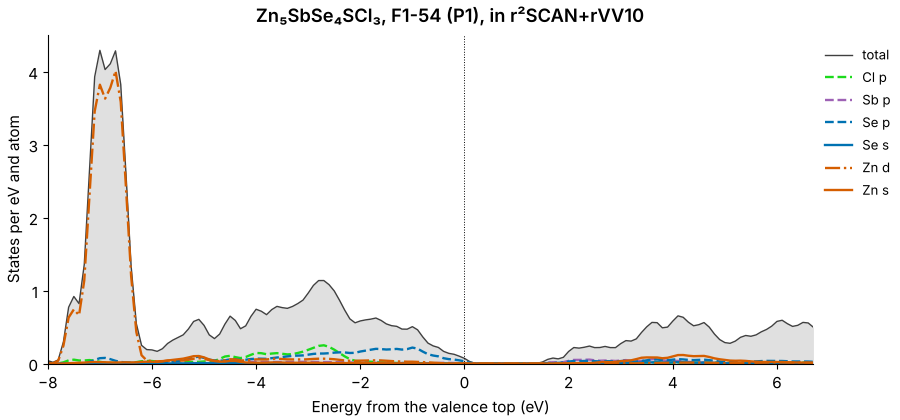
Density of states of F1-54, smeared by 0.1 eV. The gap on the k-mesh is 1.57 eV. The valence top has most weight on Se p, and the conduction bottom on Sb p. No bands along a path were calculated for this cell of 56 atoms.

F1-SQS, a special quasirandom structure of polymorph F1, has 56 atoms in the cell that was calculated.
Its relaxation, from the learned potential's structure, with the volume in Å³/atom, the pressure in GPa, the largest force in eV/Å and the energy in meV/atom above the last step's:
23.527 +0.08 0.242 +0.75
23.173 +0.65 0.251 +1.22
23.481 +0.41 0.068 +0.04
23.622 -0.27 0.066 +0.14
23.532 +0.01 0.025 +0.02
23.494 +0.07 0.019 0.00
Relaxed:
P1; a 7.878, b 8.730, c 21.512, α 87.8, β 85.2, γ 63.2
Zn 0.339 0.999 0.359
Zn 0.289 0.997 0.622
Zn 0.988 0.258 0.230
Zn 0.417 0.000 0.014
Zn 0.927 0.260 0.491
Zn 0.090 0.500 0.353
Zn 0.028 0.502 0.620
Zn 0.747 0.741 0.230
Zn 0.167 0.500 0.012
Zn 0.687 0.739 0.492
Zn 0.839 0.999 0.359
Zn 0.781 0.010 0.625
Zn 0.489 0.258 0.230
Zn 0.917 0.001 0.014
Zn 0.432 0.251 0.489
Zn 0.589 0.501 0.353
Zn 0.550 0.491 0.623
Zn 0.247 0.741 0.229
Zn 0.667 0.500 0.012
Zn 0.183 0.749 0.490
Sb 0.252 0.251 0.787
Sb 0.003 0.749 0.787
Sb 0.751 0.250 0.784
Sb 0.502 0.751 0.788
Se 0.185 0.002 0.838
Se 0.090 0.250 0.684
Se 0.104 0.999 0.292
Se 0.194 0.254 0.423
Se 0.044 0.003 0.555
Se 0.938 0.499 0.839
Se 0.837 0.753 0.685
Se 0.949 0.745 0.424
Se 0.686 0.002 0.837
Se 0.604 0.000 0.292
Se 0.698 0.254 0.423
Se 0.550 0.998 0.555
Se 0.438 0.498 0.838
Se 0.345 0.745 0.685
Se 0.452 0.746 0.424
Se 0.300 0.499 0.557
S 0.853 0.500 0.293
S 0.796 0.499 0.557
S 0.599 0.252 0.685
S 0.354 0.500 0.293
Cl 0.252 0.258 0.172
Cl 0.155 0.000 0.069
Cl 0.307 0.249 0.956
Cl 0.010 0.742 0.172
Cl 0.905 0.500 0.067
Cl 0.056 0.752 0.955
Cl 0.752 0.258 0.172
Cl 0.655 0.000 0.069
Cl 0.806 0.249 0.955
Cl 0.510 0.742 0.172
Cl 0.405 0.501 0.068
Cl 0.556 0.751 0.955
Zn has 4 Se/S/Cl at 2.29–2.50 Å; Sb has 3 Se/S at 2.52–2.65 Å.
By those neighbours, the Zn polyhedra share corners with one another and form sheets; the Sb polyhedra share corners with one another and form chains. All the bonds between cations and anions together form sheets.

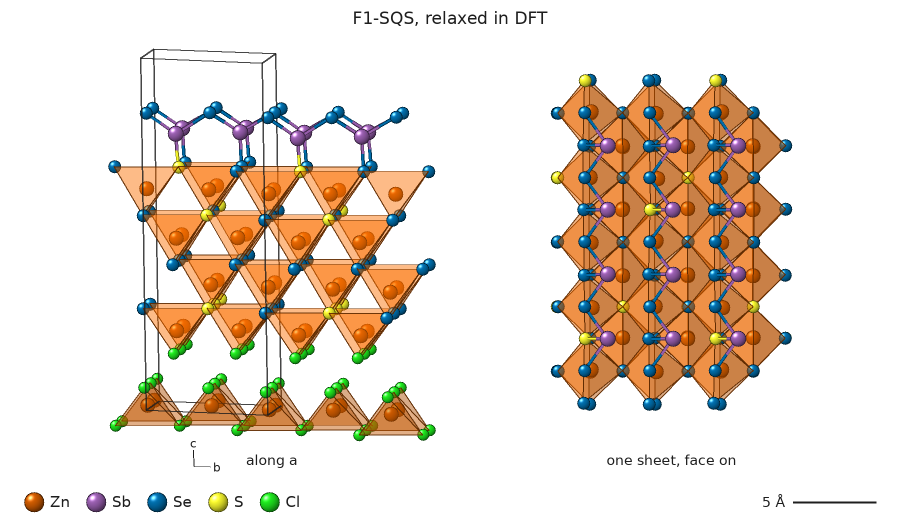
F1-SQS, relaxed in DFT, seen along a (left) and as one sheet, face on (right), with its conventional cell outlined. Polyhedra are drawn round Zn.

Volume 23.49 Å³/atom. Energy +3.1 meV/atom above DFT's lowest, where the learned potential had +1.8 above its own lowest of these.
On the final k-mesh, 4×3×1, the largest force is 0.056 eV/Å.
The gap is 1.57 eV, and the smallest direct one 1.71 eV.
The valence top lies at k = (0.500, 0.000, 0.000) in the calculated cell's axes, and is 72% Se p, 13% Sb s and 9% Sb p. Its inverse masses along x, y and z are 1.83, 0.72 and 0.00 per electron mass.
The conduction bottom lies at k = (0.000, 0.000, 0.000) in the calculated cell's axes, and is 44% Sb p, 20% Se p, 14% Se s, 8% Zn s and 5% Sb d. Its inverse masses along x, y and z are 2.46, 3.77 and -0.65 per electron mass.
The relaxation and the bands in r²SCAN+rVV10 took 17602 s on 16 CPU cores (Intel(R) Xeon(R) Processor).
In our DFT code, on that code's own k-mesh, r²SCAN without rVV10 gives a gap of 1.62 eV and the hybrid with 18.9% exact exchange 2.49 eV. That share is 1/ε∞, with ε∞ = 5.29 from r²SCAN's linear response for F3-1, since this one's own ε∞ wasn't calculated. Adding the shift gives 2.43 eV.
The density of states per eV and atom, smeared by 0.1 eV, against the energy in eV from the valence top. An orbital's share counts only what lies in the atoms' spheres. Energies with no states are left out. Columns: total, Cl p, Zn s, Zn p, Zn d, Se p, Sb p.
-8.0: 0.04 0.00 0.00 0.00 0.00 0.00 0.00
-7.8: 0.05 0.00 0.00 0.00 0.04 0.00 0.00
-7.6: 0.78 0.05 0.00 0.00 0.64 0.00 0.00
-7.4: 0.83 0.04 0.01 0.00 0.67 0.00 0.00
-7.2: 2.44 0.05 0.02 0.00 2.11 0.02 0.00
-7.0: 4.19 0.02 0.02 0.01 3.73 0.08 0.00
-6.8: 4.18 0.01 0.02 0.01 3.83 0.07 0.00
-6.6: 3.97 0.01 0.02 0.00 3.72 0.02 0.00
-6.4: 1.42 0.01 0.02 0.00 1.28 0.01 0.00
-6.2: 0.27 0.03 0.02 0.00 0.13 0.00 0.00
-6.0: 0.19 0.04 0.03 0.00 0.04 0.00 0.00
-5.8: 0.22 0.03 0.03 0.00 0.04 0.01 0.00
-5.6: 0.29 0.03 0.05 0.01 0.04 0.02 0.00
-5.4: 0.37 0.03 0.06 0.01 0.04 0.05 0.00
-5.2: 0.59 0.02 0.10 0.01 0.06 0.09 0.01
-5.0: 0.53 0.03 0.09 0.01 0.06 0.08 0.01
-4.8: 0.37 0.04 0.04 0.01 0.04 0.05 0.01
-4.6: 0.53 0.10 0.03 0.02 0.04 0.04 0.01
-4.4: 0.60 0.09 0.04 0.02 0.06 0.06 0.02
-4.2: 0.52 0.09 0.02 0.02 0.04 0.05 0.02
-4.0: 0.76 0.15 0.01 0.03 0.06 0.07 0.03
-3.8: 0.65 0.12 0.01 0.03 0.06 0.06 0.02
-3.6: 0.77 0.14 0.02 0.03 0.07 0.08 0.02
-3.4: 0.74 0.12 0.01 0.03 0.06 0.09 0.02
-3.2: 0.84 0.15 0.01 0.03 0.06 0.11 0.02
-3.0: 0.93 0.19 0.01 0.03 0.06 0.11 0.02
-2.8: 1.10 0.24 0.01 0.04 0.06 0.14 0.02
-2.6: 1.07 0.23 0.01 0.04 0.06 0.15 0.02
-2.4: 0.89 0.15 0.01 0.04 0.05 0.16 0.02
-2.2: 0.66 0.06 0.01 0.04 0.04 0.16 0.01
-2.0: 0.61 0.03 0.01 0.04 0.04 0.17 0.01
-1.8: 0.60 0.02 0.01 0.04 0.04 0.19 0.01
-1.6: 0.55 0.02 0.00 0.03 0.04 0.19 0.01
-1.4: 0.54 0.01 0.00 0.03 0.03 0.20 0.01
-1.2: 0.50 0.01 0.00 0.02 0.03 0.20 0.01
-1.0: 0.52 0.01 0.00 0.02 0.03 0.22 0.01
-0.8: 0.35 0.00 0.00 0.01 0.02 0.15 0.01
-0.6: 0.25 0.00 0.00 0.01 0.01 0.11 0.01
-0.4: 0.16 0.00 0.00 0.00 0.01 0.07 0.01
-0.2: 0.12 0.00 0.00 0.00 0.00 0.05 0.01
0.0: 0.07 0.00 0.00 0.00 0.00 0.03 0.00
0.2: 0.01 0.00 0.00 0.00 0.00 0.00 0.00
1.6: 0.05 0.00 0.00 0.00 0.00 0.01 0.01
1.8: 0.07 0.00 0.00 0.00 0.00 0.01 0.02
2.0: 0.15 0.00 0.00 0.00 0.00 0.02 0.03
2.2: 0.21 0.00 0.01 0.00 0.00 0.03 0.05
2.4: 0.23 0.00 0.01 0.00 0.00 0.04 0.05
2.6: 0.22 0.00 0.02 0.00 0.00 0.03 0.04
2.8: 0.22 0.00 0.02 0.00 0.00 0.03 0.04
3.0: 0.25 0.01 0.03 0.01 0.00 0.03 0.04
3.2: 0.33 0.01 0.05 0.01 0.00 0.03 0.04
3.4: 0.40 0.02 0.08 0.02 0.00 0.03 0.03
3.6: 0.55 0.02 0.09 0.02 0.01 0.05 0.06
3.8: 0.55 0.01 0.08 0.03 0.01 0.05 0.05
4.0: 0.58 0.01 0.09 0.03 0.01 0.05 0.04
4.2: 0.62 0.02 0.11 0.03 0.01 0.06 0.03
4.4: 0.53 0.01 0.10 0.03 0.01 0.05 0.02
4.6: 0.54 0.02 0.10 0.03 0.01 0.05 0.01
4.8: 0.40 0.01 0.07 0.03 0.01 0.04 0.01
5.0: 0.31 0.01 0.05 0.02 0.01 0.02 0.01
5.2: 0.29 0.01 0.04 0.02 0.01 0.02 0.01
5.4: 0.37 0.01 0.04 0.04 0.01 0.03 0.01
5.6: 0.35 0.01 0.02 0.04 0.01 0.03 0.00
5.8: 0.50 0.01 0.03 0.05 0.01 0.04 0.01
6.0: 0.59 0.01 0.02 0.07 0.02 0.04 0.01
6.2: 0.59 0.01 0.02 0.07 0.02 0.04 0.01
6.4: 0.46 0.01 0.01 0.06 0.01 0.03 0.00
6.6: 0.56 0.01 0.01 0.07 0.01 0.03 0.01

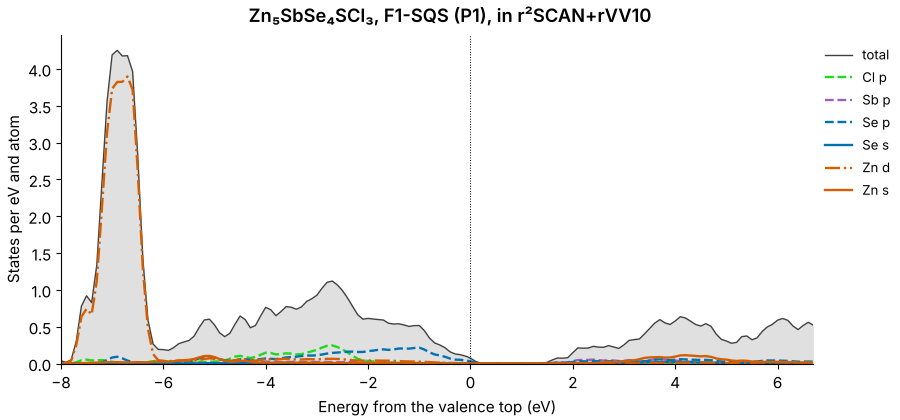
Density of states of F1-SQS, smeared by 0.1 eV. The gap on the k-mesh is 1.57 eV. The valence top has most weight on Se p, and the conduction bottom on Sb p. No bands along a path were calculated for this cell of 56 atoms.

F2-1, one ordering of polymorph F2, has 56 atoms in the cell that was calculated.
Its relaxation, from the learned potential's structure, with the volume in Å³/atom, the pressure in GPa, the largest force in eV/Å and the energy in meV/atom above the last step's:
23.791 +0.40 0.296 +4.76
24.141 -0.63 0.312 +5.27
23.865 -0.13 0.146 +3.34
23.830 +0.04 0.052 +3.07
23.824 -0.15 0.032 +3.05
23.759 +0.04 0.032 +3.05
23.759 +0.01 0.179 +0.62
24.118 -0.43 0.178 +1.19
23.708 +0.10 0.042 0.00
23.776 -0.02 0.012 -0.02
23.721 -0.19 0.017 -0.03
23.384 +0.49 0.057 +0.48
23.721 +0.12 0.199 +3.82
24.065 -0.22 0.215 +4.15
23.721 +0.15 0.199 +3.82
24.068 -0.25 0.213 +4.15
23.771 -0.12 0.165 +3.40
23.699 +0.15 0.019 +3.07
23.764 +0.11 0.018 +3.04
23.764 +0.03 0.146 +0.53
24.125 -0.41 0.148 +1.10
23.702 +0.02 0.037 0.00
Relaxed:
P1; a 5.547, b 11.159, c 21.519, α 86.5, β 86.6, γ 89.7
Zn 0.911 0.705 0.645
Zn 0.965 0.732 0.378
Zn 0.378 0.195 0.767
Zn 0.337 0.666 0.988
Zn 0.436 0.215 0.515
Zn 0.414 0.454 0.645
Zn 0.462 0.480 0.379
Zn 0.892 0.934 0.767
Zn 0.333 0.393 0.986
Zn 0.951 0.975 0.515
Zn 0.930 0.205 0.642
Zn 0.961 0.231 0.379
Zn 0.388 0.690 0.764
Zn 0.835 0.166 0.984
Zn 0.445 0.721 0.512
Zn 0.397 0.955 0.642
Zn 0.465 0.981 0.379
Zn 0.885 0.443 0.764
Zn 0.337 0.939 0.985
Zn 0.942 0.470 0.512
Sb 0.127 0.563 0.211
Sb 0.626 0.313 0.212
Sb 0.126 0.062 0.213
Sb 0.625 0.812 0.212
Se 0.068 0.784 0.162
Se 0.285 0.142 0.316
Se 0.203 0.348 0.447
Se 0.571 0.034 0.164
Se 0.785 0.892 0.315
Se 0.679 0.839 0.578
Se 0.703 0.600 0.445
Se 0.072 0.284 0.164
Se 0.285 0.641 0.315
Se 0.178 0.588 0.579
Se 0.202 0.852 0.447
Se 0.575 0.535 0.163
Se 0.785 0.392 0.315
Se 0.650 0.072 0.705
Se 0.678 0.336 0.579
Se 0.703 0.100 0.447
S 0.148 0.324 0.705
S 0.178 0.088 0.578
S 0.648 0.573 0.705
S 0.151 0.821 0.705
Cl 0.119 0.561 0.822
Cl 0.119 0.806 0.933
Cl 0.094 0.525 0.041
Cl 0.619 0.315 0.823
Cl 0.604 0.056 0.925
Cl 0.573 0.274 0.045
Cl 0.124 0.058 0.824
Cl 0.091 0.292 0.926
Cl 0.068 0.044 0.045
Cl 0.629 0.802 0.824
Cl 0.575 0.537 0.934
Cl 0.552 0.797 0.041
Zn has 4 Se/S/Cl at 2.26–2.48 Å; Sb has 3 Se at 2.63–2.66 Å.
By those neighbours, the Zn polyhedra share corners and edges with one another and form sheets; the Sb polyhedra share corners with one another and form chains. All the bonds between cations and anions together form sheets.

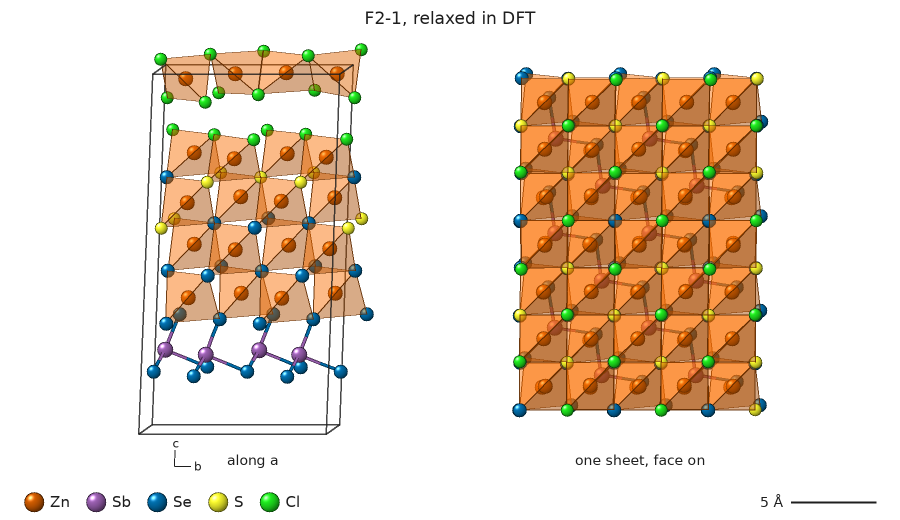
F2-1, relaxed in DFT, seen along a (left) and as one sheet, face on (right), with its conventional cell outlined. Polyhedra are drawn round Zn.

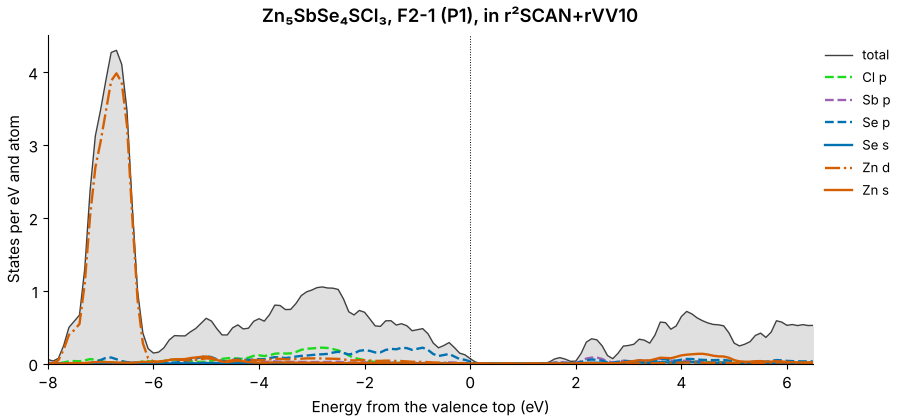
Density of states of F2-1, smeared by 0.1 eV. The gap on the k-mesh is 1.64 eV. The valence top has most weight on Se p, and the conduction bottom on Sb p. No bands along a path were calculated for this cell of 56 atoms.

F2-207, an ordering of polymorph F2, has 56 atoms in the cell that was calculated.
Its relaxation, from the learned potential's structure, with the volume in Å³/atom, the pressure in GPa, the largest force in eV/Å and the energy in meV/atom above the last step's:
24.485 -0.19 3.455 +266.85
24.018 -1.98 3.465 +247.92
23.531 +0.61 3.436 +220.72
23.536 +0.33 3.130 +176.37
23.492 +0.30 2.722 +136.98
23.492 +0.30 2.722 +136.98
23.492 +0.29 2.722 +136.98
23.086 +0.95 2.709 +132.25
23.101 +0.98 2.548 +107.40
23.105 +0.74 2.121 +81.18
23.088 +0.31 1.665 +59.84
23.028 +0.80 1.416 +42.61
23.044 +0.83 1.138 +28.53
23.088 +0.71 0.982 +20.41
23.177 +0.77 1.045 +14.40
23.275 +0.43 0.946 +10.00
23.319 +0.69 0.716 +6.99
23.417 +0.45 0.564 +4.50
23.554 +0.28 0.461 +2.79
23.554 +0.24 0.464 +2.79
23.899 -0.22 0.463 +2.71
23.801 +0.07 0.145 +0.25
23.837 -0.20 0.071 +0.11
23.735 +0.12 0.034 +0.01
23.735 +0.08 0.034 0.00
24.108 -0.61 0.039 +0.43
23.815 -0.02 0.014 0.00
Relaxed:
P1; a 5.551, b 11.166, c 21.592, α 86.6, β 86.6, γ 89.7
Zn 0.903 0.711 0.637
Zn 0.977 0.736 0.380
Zn 0.395 0.185 0.765
Zn 0.336 0.665 0.989
Zn 0.440 0.220 0.509
Zn 0.412 0.457 0.639
Zn 0.478 0.479 0.376
Zn 0.879 0.945 0.765
Zn 0.335 0.393 0.987
Zn 0.945 0.963 0.509
Zn 0.906 0.200 0.641
Zn 0.954 0.234 0.376
Zn 0.379 0.693 0.770
Zn 0.836 0.167 0.987
Zn 0.445 0.730 0.509
Zn 0.433 0.955 0.638
Zn 0.452 0.976 0.381
Zn 0.887 0.442 0.769
Zn 0.339 0.939 0.988
Zn 0.946 0.472 0.509
Sb 0.125 0.562 0.214
Sb 0.627 0.312 0.218
Sb 0.125 0.061 0.214
Sb 0.625 0.811 0.214
Se 0.067 0.781 0.164
Se 0.279 0.138 0.317
Se 0.149 0.321 0.704
Se 0.178 0.084 0.575
Se 0.204 0.351 0.442
Se 0.569 0.032 0.165
Se 0.781 0.891 0.317
Se 0.648 0.576 0.705
Se 0.705 0.605 0.444
Se 0.068 0.284 0.168
Se 0.288 0.641 0.316
Se 0.151 0.826 0.702
Se 0.179 0.593 0.574
Se 0.572 0.532 0.167
Se 0.679 0.337 0.574
Se 0.704 0.097 0.444
S 0.679 0.840 0.573
S 0.204 0.850 0.446
S 0.778 0.387 0.317
S 0.650 0.071 0.703
Cl 0.114 0.563 0.828
Cl 0.121 0.808 0.936
Cl 0.097 0.523 0.043
Cl 0.622 0.307 0.824
Cl 0.606 0.055 0.929
Cl 0.575 0.275 0.048
Cl 0.124 0.058 0.823
Cl 0.094 0.290 0.928
Cl 0.070 0.044 0.048
Cl 0.624 0.813 0.825
Cl 0.576 0.537 0.935
Cl 0.552 0.794 0.044
Zn has 4 Se/S/Cl at 2.26–2.49 Å; Sb has 3 Se/S at 2.51–2.65 Å.
By those neighbours, the Zn polyhedra share corners and edges with one another and form sheets; the Sb polyhedra share corners with one another and form chains. All the bonds between cations and anions together form sheets.

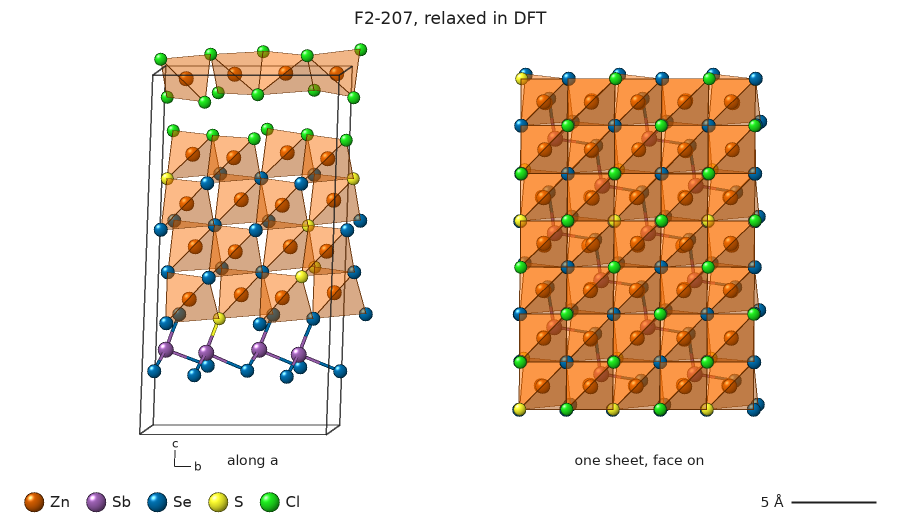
F2-207, relaxed in DFT, seen along a (left) and as one sheet, face on (right), with its conventional cell outlined. Polyhedra are drawn round Zn.

Volume 23.82 Å³/atom. Energy +3.2 meV/atom above DFT's lowest, where the learned potential had +2.6 above its own lowest of these.
On the final k-mesh, 4×2×1, the largest force is 0.014 eV/Å.
The gap is 1.63 eV, and the smallest direct one 1.70 eV.
The valence top lies at k = (0.500, 0.000, 0.000) in the calculated cell's axes, and is 65% Se p, 18% Sb s, 5% Sb p and 3% S p. Its inverse masses along x, y and z are 0.47, 0.40 and -0.02 per electron mass.
The conduction bottom lies at k = (0.250, 0.500, 0.000) in the calculated cell's axes, and is 48% Sb p, 23% Se p, 8% Se s, 4% Sb s and 4% Se d. Its inverse masses along x, y and z are 2.21, 2.22 and -0.02 per electron mass.
The relaxation and the bands in r²SCAN+rVV10 took 41840 s on 16 CPU cores (Intel(R) Xeon(R) Processor @ 2.80GHz), not counting earlier runs of it.
In our DFT code, on that code's own k-mesh, r²SCAN without rVV10 gives a gap of 1.64 eV and the hybrid with 18.9% exact exchange 2.50 eV. That share is 1/ε∞, with ε∞ = 5.29 from r²SCAN's linear response for F3-1, since this one's own ε∞ wasn't calculated. Adding the shift gives 2.49 eV.
The density of states per eV and atom, smeared by 0.1 eV, against the energy in eV from the valence top. An orbital's share counts only what lies in the atoms' spheres. Energies with no states are left out. Columns: total, Zn s, Zn p, Zn d, Sb p, Se p, Cl p.
-8.0: 0.05 0.00 0.00 0.00 0.00 0.00 0.00
-7.8: 0.06 0.00 0.00 0.04 0.00 0.00 0.00
-7.6: 0.49 0.01 0.00 0.39 0.00 0.00 0.03
-7.4: 0.62 0.01 0.00 0.51 0.00 0.00 0.03
-7.2: 2.05 0.01 0.00 1.76 0.00 0.01 0.06
-7.0: 3.78 0.02 0.01 3.31 0.00 0.07 0.04
-6.8: 4.30 0.02 0.01 3.90 0.00 0.08 0.01
-6.6: 4.28 0.01 0.00 4.03 0.00 0.03 0.01
-6.4: 2.03 0.01 0.00 1.89 0.00 0.01 0.00
-6.2: 0.40 0.02 0.00 0.27 0.00 0.00 0.03
-6.0: 0.13 0.02 0.00 0.03 0.00 0.00 0.03
-5.8: 0.19 0.03 0.00 0.03 0.00 0.01 0.03
-5.6: 0.37 0.06 0.01 0.05 0.00 0.02 0.06
-5.4: 0.41 0.07 0.01 0.05 0.00 0.04 0.04
-5.2: 0.52 0.09 0.01 0.05 0.01 0.08 0.03
-5.0: 0.60 0.10 0.01 0.07 0.01 0.09 0.03
-4.8: 0.46 0.05 0.01 0.05 0.01 0.05 0.05
-4.6: 0.41 0.02 0.02 0.03 0.01 0.03 0.07
-4.4: 0.53 0.04 0.02 0.05 0.02 0.06 0.07
-4.2: 0.48 0.02 0.02 0.04 0.02 0.05 0.08
-4.0: 0.61 0.01 0.03 0.05 0.02 0.06 0.11
-3.8: 0.67 0.01 0.03 0.05 0.03 0.07 0.11
-3.6: 0.77 0.02 0.03 0.06 0.03 0.08 0.14
-3.4: 0.82 0.01 0.04 0.06 0.02 0.09 0.15
-3.2: 0.92 0.01 0.04 0.07 0.02 0.10 0.19
-3.0: 0.99 0.01 0.04 0.07 0.02 0.11 0.21
-2.8: 1.06 0.01 0.04 0.07 0.02 0.14 0.21
-2.6: 1.06 0.01 0.04 0.07 0.02 0.16 0.20
-2.4: 0.84 0.01 0.04 0.05 0.01 0.14 0.15
-2.2: 0.66 0.01 0.04 0.04 0.01 0.15 0.07
-2.0: 0.70 0.01 0.04 0.05 0.02 0.20 0.04
-1.8: 0.50 0.01 0.03 0.04 0.01 0.15 0.02
-1.6: 0.59 0.01 0.03 0.04 0.01 0.19 0.02
-1.4: 0.58 0.00 0.03 0.04 0.01 0.21 0.01
-1.2: 0.58 0.00 0.03 0.03 0.01 0.23 0.01
-1.0: 0.49 0.00 0.02 0.03 0.01 0.20 0.01
-0.8: 0.37 0.00 0.01 0.02 0.01 0.16 0.00
-0.6: 0.25 0.00 0.01 0.02 0.01 0.11 0.00
-0.4: 0.24 0.00 0.00 0.01 0.01 0.10 0.00
-0.2: 0.13 0.00 0.00 0.00 0.01 0.05 0.00
0.0: 0.07 0.00 0.00 0.00 0.00 0.03 0.00
1.6: 0.06 0.00 0.00 0.00 0.02 0.01 0.00
1.8: 0.06 0.00 0.00 0.00 0.01 0.01 0.00
2.0: 0.04 0.00 0.00 0.00 0.01 0.01 0.00
2.2: 0.28 0.01 0.00 0.00 0.07 0.04 0.00
2.4: 0.32 0.00 0.00 0.00 0.08 0.05 0.00
2.6: 0.12 0.00 0.00 0.00 0.03 0.02 0.00
2.8: 0.14 0.01 0.00 0.00 0.02 0.02 0.00
3.0: 0.28 0.03 0.01 0.00 0.04 0.03 0.00
3.2: 0.30 0.04 0.01 0.00 0.04 0.03 0.01
3.4: 0.32 0.05 0.01 0.00 0.04 0.03 0.01
3.6: 0.50 0.07 0.02 0.01 0.06 0.05 0.01
3.8: 0.49 0.08 0.02 0.01 0.05 0.04 0.01
4.0: 0.64 0.12 0.03 0.01 0.04 0.05 0.02
4.2: 0.76 0.14 0.03 0.01 0.04 0.07 0.03
4.4: 0.54 0.12 0.02 0.01 0.02 0.04 0.03
4.6: 0.59 0.12 0.03 0.01 0.01 0.05 0.02
4.8: 0.48 0.09 0.03 0.01 0.01 0.04 0.02
5.0: 0.27 0.04 0.02 0.01 0.01 0.03 0.01
5.2: 0.25 0.02 0.02 0.01 0.01 0.02 0.01
5.4: 0.38 0.03 0.04 0.01 0.00 0.03 0.01
5.6: 0.38 0.03 0.04 0.01 0.01 0.03 0.01
5.8: 0.55 0.03 0.06 0.02 0.01 0.04 0.01
6.0: 0.56 0.03 0.06 0.02 0.01 0.04 0.01
6.2: 0.53 0.02 0.07 0.01 0.01 0.03 0.01
6.4: 0.52 0.02 0.06 0.01 0.00 0.03 0.01
6.6: 0.55 0.01 0.07 0.01 0.01 0.03 0.02

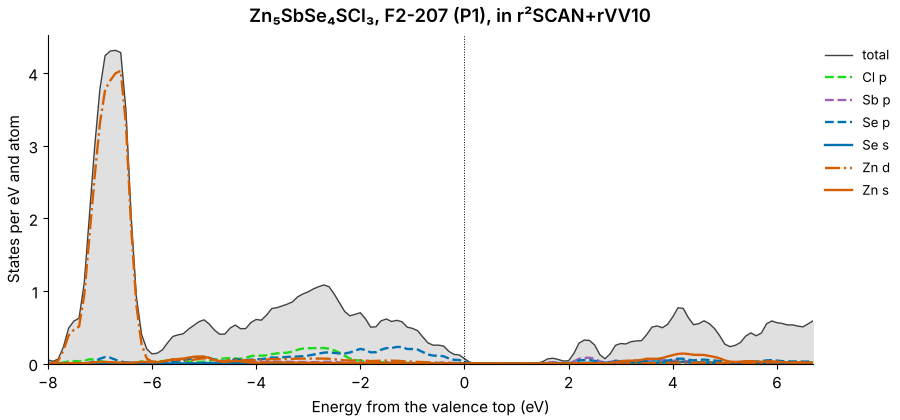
Density of states of F2-207, smeared by 0.1 eV. The gap on the k-mesh is 1.63 eV. The valence top has most weight on Se p, and the conduction bottom on Sb p. No bands along a path were calculated for this cell of 56 atoms.
